# Photoelasticity: K6CaPbSe4O12F2, polymorph F1

The nominal charges in K6CaPbSe4O12F2 are K +1, Ca +2, Pb +2, Se +4, O -2 and F -1.

The state of this polymorph that was run is F1-1.

The modes are from r²SCAN+rVV10, and the response to a field from r²SCAN, in our DFT code.

A strain changes the refractive indices. The photoelastic tensor p is the slope of the inverse of ε∞ against the strain.

The relaxed cell was strained in each of the six ways, in both senses, with the atoms held at their fractional places. The stress in GPa, positive in tension, and the forces in eV/Å are from r²SCAN+rVV10 on a mesh of 4×4×2 k-points. ε∞ is from r²SCAN on a mesh of 3×3×2. Shears are engineering strains, and tensors are listed as xx, yy, zz, yz, xz and xy. Our DFT code returned:

```
strain xx +1%
stress 1.3995 0.4924 0.6644 -0.0005 -0.0017 0.1538
ε∞ 2.978202 2.732595 3.003127 -0.021840 -0.001432 0.071551
O1 0.18289 0.13068 0.04205
O2 -0.11495 0.05488 -0.09285
O3 -0.18884 -0.00554 0.13568
O4 0.11551 -0.00125 0.07385
O5 0.15125 -0.01188 -0.14140
O6 -0.04024 -0.08210 0.01845
O7 0.15091 0.14737 0.03333
O8 -0.14094 0.04027 -0.11206
O9 -0.11613 -0.00649 0.08849
O10 0.01757 -0.02279 -0.00036
O11 0.18860 0.00492 -0.13639
O12 -0.23569 -0.10648 -0.10662
O13 0.04379 0.08393 -0.01788
O14 -0.11704 0.00368 -0.07457
O15 -0.17061 -0.00024 0.11145
O16 0.11608 -0.05489 0.09444
O17 0.11675 0.00653 -0.08978
O18 -0.18110 -0.13056 -0.04033
O19 0.23657 0.10293 0.11165
O20 -0.01412 0.02408 0.00206
O21 -0.15066 0.01109 0.14271
O22 0.13977 -0.04037 0.11137
O23 0.17013 0.00102 -0.11123
O24 -0.14908 -0.14660 -0.03334
F1 -0.03114 0.00376 0.02248
F2 0.02946 -0.00408 -0.01959
F3 -0.02933 0.00409 0.01887
F4 0.03092 -0.00353 -0.02199
K1 0.00007 -0.00006 0.00014
K2 0.00521 -0.00125 0.00283
K3 -0.00052 0.00162 -0.00080
K4 -0.00873 -0.00248 0.00457
K5 -0.00111 0.00509 0.00095
K6 0.01409 -0.00212 -0.00460
K7 0.00017 0.00008 -0.00043
K8 -0.00505 0.00194 -0.00321
K9 -0.01402 0.00180 0.00439
K10 0.00088 -0.00186 0.00068
K11 0.00909 0.00264 -0.00458
K12 -0.00092 -0.00461 -0.00136
Ca1 0.00070 0.00074 -0.00002
Ca2 -0.00099 -0.00019 -0.00055
Se1 -0.25563 0.09955 0.03765
Se2 0.07712 -0.21096 -0.06490
Se3 0.10340 0.16332 0.21359
Se4 0.13847 -0.19378 -0.01890
Se5 0.25325 -0.10295 -0.03636
Se6 -0.13928 0.19209 0.02117
Se7 -0.10741 -0.16108 -0.21995
Se8 -0.07934 0.21041 0.06264
Pb1 -0.08632 0.00224 0.03722
Pb2 0.08645 -0.00258 -0.03869

strain xx -1%
stress -1.4839 -0.5133 -0.7181 -0.0015 0.0033 -0.1633
ε∞ 2.973057 2.750512 3.014677 -0.021078 -0.003218 0.068200
O1 -0.18969 -0.14229 -0.04250
O2 0.11550 -0.05673 0.09531
O3 0.19417 0.00622 -0.14462
O4 -0.12061 0.00275 -0.08231
O5 -0.15312 0.01176 0.14853
O6 0.04068 0.08008 -0.01950
O7 -0.14999 -0.15227 -0.03263
O8 0.14147 -0.04179 0.11667
O9 0.12058 0.00884 -0.09572
O10 -0.01704 0.02178 0.00247
O11 -0.19360 -0.00650 0.14360
O12 0.25004 0.11856 0.11992
O13 -0.04367 -0.08216 0.01829
O14 0.11835 -0.00375 0.08116
O15 0.17665 0.00173 -0.11623
O16 -0.11770 0.05755 -0.09760
O17 -0.12024 -0.00946 0.09509
O18 0.18975 0.14371 0.04171
O19 -0.25026 -0.11310 -0.12254
O20 0.01447 -0.01919 -0.00530
O21 0.15509 -0.01079 -0.15029
O22 -0.14221 0.04149 -0.11695
O23 -0.17438 -0.00163 0.11418
O24 0.14935 0.15061 0.03281
F1 0.03059 -0.00387 -0.01992
F2 -0.03095 0.00514 0.01990
F3 0.03227 -0.00512 -0.02032
F4 -0.03058 0.00404 0.02140
K1 -0.00030 -0.00020 -0.00026
K2 -0.00382 0.00232 -0.00191
K3 0.00046 -0.00141 0.00107
K4 0.00940 0.00317 -0.00541
K5 0.00133 -0.00600 -0.00244
K6 -0.01636 0.00283 0.00495
K7 0.00051 0.00071 -0.00096
K8 0.00328 -0.00213 0.00232
K9 0.01591 -0.00330 -0.00474
K10 -0.00169 0.00112 -0.00085
K11 -0.01011 -0.00236 0.00500
K12 0.00021 0.00609 0.00258
Ca1 0.00029 0.00095 -0.00023
Ca2 -0.00159 0.00020 0.00034
Se1 0.26694 -0.09906 -0.03616
Se2 -0.07709 0.22244 0.06788
Se3 -0.12296 -0.17515 -0.23023
Se4 -0.14408 0.19779 0.02146
Se5 -0.26274 0.10223 0.03987
Se6 0.14599 -0.19655 -0.01998
Se7 0.12148 0.16521 0.23653
Se8 0.07713 -0.22412 -0.06362
Pb1 0.09339 -0.00561 -0.04100
Pb2 -0.09049 0.00528 0.04114

strain yy +1%
stress 0.4840 1.2036 0.4088 -0.0690 0.0912 0.1619
ε∞ 2.965040 2.736315 2.997555 -0.022464 -0.001297 0.071947
O1 0.08976 0.09743 0.00839
O2 -0.03623 0.08612 -0.05552
O3 -0.02501 0.03478 0.01413
O4 0.00547 -0.01645 -0.01227
O5 0.00973 -0.04626 -0.01997
O6 -0.11975 -0.30360 0.00711
O7 0.12947 0.22411 0.04520
O8 -0.03321 0.03356 -0.02033
O9 -0.01360 0.10243 -0.00561
O10 0.04825 -0.19751 0.12380
O11 0.02528 -0.03503 -0.01501
O12 -0.01494 -0.03804 -0.01630
O13 0.12112 0.30006 -0.00548
O14 -0.00745 0.01900 0.01202
O15 -0.01476 0.03470 0.00030
O16 0.03518 -0.08425 0.05367
O17 0.01487 -0.10184 0.00439
O18 -0.09011 -0.09808 -0.00790
O19 0.01401 0.03584 0.01758
O20 -0.04743 0.20755 -0.12652
O21 -0.00842 0.04562 0.02014
O22 0.03209 -0.03395 0.01995
O23 0.01554 -0.03442 -0.00119
O24 -0.12929 -0.22605 -0.04597
F1 -0.00311 0.00505 0.00344
F2 0.00313 -0.02330 0.00033
F3 -0.00216 0.02347 -0.00083
F4 0.00308 -0.00490 -0.00229
K1 -0.00023 0.00007 -0.00007
K2 0.01161 -0.01543 0.00233
K3 -0.00314 0.00802 0.00060
K4 0.00409 -0.01913 -0.00387
K5 0.01493 -0.00147 -0.00067
K6 -0.00544 0.00871 0.00556
K7 0.00022 0.00039 -0.00041
K8 -0.01179 0.01621 -0.00199
K9 0.00537 -0.00927 -0.00594
K10 0.00319 -0.00839 -0.00068
K11 -0.00414 0.01945 0.00386
K12 -0.01434 0.00178 0.00115
Ca1 0.00054 0.00119 -0.00031
Ca2 -0.00141 -0.00058 -0.00012
Se1 0.09118 0.40179 0.01706
Se2 -0.05916 -0.29319 0.02750
Se3 -0.03249 0.32088 -0.09400
Se4 -0.06375 -0.34744 -0.04662
Se5 -0.09156 -0.40070 -0.01659
Se6 0.06354 0.34756 0.04924
Se7 0.03161 -0.32870 0.09529
Se8 0.05928 0.29237 -0.02556
Pb1 -0.04263 -0.02824 0.03795
Pb2 0.04300 0.02809 -0.03900

strain yy -1%
stress -0.5222 -1.2890 -0.4396 0.0775 -0.0993 -0.1805
ε∞ 2.986079 2.746816 3.020308 -0.020412 -0.003369 0.067725
O1 -0.09206 -0.09718 -0.00549
O2 0.03574 -0.08711 0.05456
O3 0.02472 -0.03470 -0.01425
O4 -0.00718 0.01795 0.01026
O5 -0.00700 0.04839 0.01806
O6 0.13503 0.33016 -0.00759
O7 -0.13595 -0.23368 -0.04684
O8 0.02936 -0.03020 0.01645
O9 0.01453 -0.10925 0.00678
O10 -0.05310 0.20942 -0.13361
O11 -0.02468 0.03405 0.01343
O12 0.01513 0.03530 0.01707
O13 -0.13575 -0.32606 0.00510
O14 0.00543 -0.01904 -0.01184
O15 0.01579 -0.03511 0.00106
O16 -0.03564 0.08590 -0.05311
O17 -0.01492 0.10807 -0.00753
O18 0.09450 0.09945 0.00601
O19 -0.01334 -0.03160 -0.01553
O20 0.05340 -0.21663 0.13582
O21 0.00818 -0.04760 -0.01852
O22 -0.03013 0.03023 -0.01708
O23 -0.01489 0.03573 -0.00188
O24 0.13712 0.23509 0.04793
F1 0.00113 -0.00488 0.00154
F2 -0.00329 0.02583 -0.00242
F3 0.00373 -0.02598 0.00176
F4 -0.00135 0.00513 -0.00077
K1 0.00003 -0.00036 -0.00004
K2 -0.01190 0.01675 -0.00126
K3 0.00301 -0.00796 -0.00023
K4 -0.00504 0.02004 0.00367
K5 -0.01572 0.00345 -0.00060
K6 0.00599 -0.00886 -0.00586
K7 0.00049 0.00035 -0.00097
K8 0.01172 -0.01662 0.00089
K9 -0.00626 0.00861 0.00623
K10 -0.00392 0.00784 0.00041
K11 0.00479 -0.01939 -0.00407
K12 0.01440 -0.00321 -0.00020
Ca1 0.00044 0.00041 0.00005
Ca2 -0.00121 0.00063 -0.00016
Se1 -0.10393 -0.43122 -0.01342
Se2 0.06274 0.30050 -0.02879
Se3 0.03333 -0.33525 0.10351
Se4 0.07270 0.35695 0.05438
Se5 0.10610 0.42912 0.01816
Se6 -0.07150 -0.35776 -0.05331
Se7 -0.03817 0.33677 -0.10586
Se8 -0.06530 -0.30197 0.02848
Pb1 0.04466 0.03079 -0.04220
Pb2 -0.04199 -0.03125 0.04178

strain zz +1%
stress 0.6629 0.4154 1.5734 -0.1232 -0.0662 -0.0455
ε∞ 2.970748 2.732691 3.015340 -0.022663 -0.002542 0.070218
O1 0.03261 0.02628 0.02356
O2 -0.10744 0.11251 -0.21595
O3 -0.15194 0.00774 0.23769
O4 0.13549 -0.03043 0.20273
O5 0.14075 -0.00114 -0.27212
O6 0.00628 -0.01191 0.00494
O7 0.03877 0.04178 0.03956
O8 -0.11474 0.06791 -0.17188
O9 -0.10180 0.00679 0.21391
O10 0.02130 -0.11450 0.11789
O11 0.15230 -0.00846 -0.23816
O12 -0.04866 -0.02741 -0.06402
O13 -0.00550 0.01185 -0.00402
O14 -0.13690 0.03480 -0.20306
O15 -0.14499 -0.00117 0.24032
O16 0.10821 -0.11142 0.21508
O17 0.10231 -0.00610 -0.21476
O18 -0.03091 -0.02545 -0.02226
O19 0.05124 0.02731 0.06762
O20 -0.01784 0.11504 -0.11250
O21 -0.13845 -0.00046 0.26945
O22 0.11393 -0.06822 0.17116
O23 0.14569 0.00177 -0.24170
O24 -0.03821 -0.04251 -0.04019
F1 -0.01650 0.00543 0.03800
F2 0.01827 -0.00703 -0.03834
F3 -0.01786 0.00662 0.03766
F4 0.01624 -0.00517 -0.03709
K1 -0.00009 -0.00030 0.00019
K2 0.00056 0.00430 0.00174
K3 -0.00567 -0.00600 0.00678
K4 -0.00188 0.00391 -0.00560
K5 -0.00527 0.00438 -0.00023
K6 0.00495 0.00217 -0.00060
K7 0.00046 0.00047 -0.00068
K8 -0.00052 -0.00363 -0.00117
K9 -0.00550 -0.00281 0.00126
K10 0.00555 0.00614 -0.00651
K11 0.00152 -0.00326 0.00589
K12 0.00442 -0.00454 -0.00115
Ca1 0.00035 0.00081 0.00019
Ca2 -0.00114 0.00005 -0.00032
Se1 -0.28759 0.06086 -0.03683
Se2 0.21087 -0.16341 -0.07601
Se3 -0.12059 0.16113 0.18145
Se4 0.19821 -0.10864 -0.08439
Se5 0.28750 -0.06389 0.03790
Se6 -0.19743 0.10818 0.08685
Se7 0.11255 -0.16112 -0.18790
Se8 -0.21344 0.16147 0.07776
Pb1 -0.02882 -0.01384 0.09747
Pb2 0.02933 0.01316 -0.09965

strain zz -1%
stress -0.7199 -0.4327 -1.6767 0.1255 0.0831 0.0515
ε∞ 2.980361 2.750444 3.002771 -0.020297 -0.002119 0.069482
O1 -0.03129 -0.02722 -0.01995
O2 0.11320 -0.12123 0.22392
O3 0.16294 -0.00740 -0.25223
O4 -0.15122 0.03687 -0.21594
O5 -0.15116 0.00136 0.28495
O6 -0.00626 0.00855 -0.00339
O7 -0.03497 -0.03986 -0.03743
O8 0.11805 -0.07217 0.17719
O9 0.11423 -0.00453 -0.23304
O10 -0.02172 0.12004 -0.12072
O11 -0.16300 0.00724 0.25097
O12 0.05103 0.02783 0.06472
O13 0.00610 -0.00862 0.00183
O14 0.14879 -0.04009 0.21446
O15 0.15913 0.00270 -0.25410
O16 -0.11506 0.12081 -0.22348
O17 -0.11376 0.00323 0.23180
O18 0.03151 0.02793 0.01961
O19 -0.05302 -0.02629 -0.06546
O20 0.01905 -0.11639 0.11389
O21 0.15122 0.00049 -0.28224
O22 -0.11913 0.07209 -0.17746
O23 -0.15821 -0.00241 0.25401
O24 0.03568 0.03985 0.03831
F1 0.01660 -0.00597 -0.03527
F2 -0.02049 0.00780 0.03949
F3 0.02149 -0.00733 -0.03996
F4 -0.01656 0.00608 0.03629
K1 -0.00012 0.00006 -0.00031
K2 -0.00026 -0.00429 -0.00216
K3 0.00601 0.00709 -0.00755
K4 0.00015 -0.00353 0.00559
K5 0.00590 -0.00521 -0.00097
K6 -0.00444 -0.00175 0.00202
K7 0.00021 0.00029 -0.00070
K8 -0.00013 0.00450 0.00155
K9 0.00470 0.00158 -0.00278
K10 -0.00669 -0.00779 0.00733
K11 -0.00005 0.00382 -0.00636
K12 -0.00567 0.00598 0.00222
Ca1 0.00067 0.00087 -0.00048
Ca2 -0.00142 -0.00006 0.00006
Se1 0.31194 -0.06097 0.04621
Se2 -0.23138 0.17234 0.08027
Se3 0.12946 -0.16878 -0.19283
Se4 -0.21615 0.10780 0.09548
Se5 -0.31005 0.06384 -0.04230
Se6 0.21631 -0.10782 -0.09408
Se7 -0.12653 0.16110 0.19889
Se8 0.23181 -0.17253 -0.08057
Pb1 0.03134 0.01023 -0.10388
Pb2 -0.02880 -0.01008 0.10458

strain yz +2%
stress -0.0172 -0.1673 -0.2665 0.8860 -0.0859 0.1976
ε∞ 2.976046 2.738693 3.004594 -0.013774 -0.001074 0.070707
O1 0.03670 0.02729 0.07134
O2 0.09846 -0.13214 0.25223
O3 0.01875 0.04064 0.00370
O4 0.02903 -0.00362 -0.05553
O5 0.01007 -0.05036 -0.01515
O6 0.03617 0.02770 -0.04992
O7 0.06105 0.10367 0.09901
O8 0.07546 -0.04978 0.14191
O9 0.03647 0.00960 -0.01259
O10 -0.07134 0.26094 -0.26847
O11 -0.01850 -0.04129 -0.00526
O12 -0.02594 -0.04193 -0.07960
O13 -0.03382 -0.02369 0.04936
O14 -0.02747 0.00475 0.06132
O15 0.00489 0.03668 -0.00830
O16 -0.09882 0.12961 -0.25099
O17 -0.03709 -0.01002 0.01399
O18 -0.03434 -0.02635 -0.07107
O19 0.02526 0.04231 0.07894
O20 0.06845 -0.26369 0.26428
O21 -0.00640 0.05111 0.01155
O22 -0.07646 0.04958 -0.14209
O23 -0.00406 -0.03571 0.00700
O24 -0.06162 -0.10605 -0.09910
F1 -0.01221 0.01344 0.01527
F2 0.00098 0.00676 -0.00925
F3 -0.00014 -0.00651 0.00826
F4 0.01182 -0.01319 -0.01425
K1 -0.00004 0.00011 -0.00053
K2 0.00819 0.00484 0.00953
K3 -0.00494 -0.00539 -0.00716
K4 0.01793 -0.00544 0.00718
K5 0.02510 -0.00726 0.02741
K6 -0.00161 0.00425 -0.00548
K7 0.00046 0.00097 -0.00052
K8 -0.00838 -0.00367 -0.00888
K9 0.00133 -0.00517 0.00502
K10 0.00442 0.00453 0.00792
K11 -0.01831 0.00659 -0.00715
K12 -0.02574 0.00849 -0.02873
Ca1 0.00051 0.00109 -0.00007
Ca2 -0.00158 0.00070 -0.00004
Se1 -0.00451 0.01309 0.13666
Se2 -0.19342 0.05079 -0.37658
Se3 0.14817 -0.18471 0.40155
Se4 -0.24901 -0.08411 -0.23138
Se5 0.00049 -0.01789 -0.13967
Se6 0.25025 0.08549 0.23186
Se7 -0.14869 0.18393 -0.39326
Se8 0.19236 -0.05019 0.37607
Pb1 -0.01976 0.07505 -0.02978
Pb2 0.02143 -0.07581 0.02941

strain yz -2%
stress -0.0186 0.1256 0.2310 -0.8587 0.0730 -0.1921
ε∞ 2.975631 2.744921 3.013678 -0.029295 -0.003631 0.068962
O1 -0.03630 -0.02658 -0.06722
O2 -0.08716 0.12507 -0.23996
O3 -0.01838 -0.04054 -0.00099
O4 -0.03324 0.00343 0.05823
O5 -0.00732 0.05007 0.01490
O6 -0.03581 -0.03441 0.04934
O7 -0.06117 -0.10406 -0.09668
O8 -0.07177 0.05222 -0.14026
O9 -0.03506 -0.01507 0.01329
O10 0.06213 -0.23128 0.24583
O11 0.01841 0.04017 0.00088
O12 0.03025 0.04124 0.08227
O13 0.03417 0.03035 -0.04937
O14 0.02795 -0.00306 -0.06577
O15 -0.00379 -0.03698 0.01045
O16 0.08659 -0.12222 0.23865
O17 0.03661 0.01496 -0.01664
O18 0.03584 0.02711 0.06792
O19 -0.02882 -0.04011 -0.07880
O20 -0.05879 0.23744 -0.24313
O21 0.00612 -0.05059 -0.01157
O22 0.07086 -0.05240 0.13942
O23 0.00462 0.03688 -0.01093
O24 0.06310 0.10588 0.09703
F1 0.01088 -0.01438 -0.01163
F2 -0.00174 -0.00309 0.00775
F3 0.00228 0.00287 -0.00793
F4 -0.01071 0.01453 0.01253
K1 -0.00016 -0.00035 0.00042
K2 -0.00828 -0.00575 -0.00863
K3 0.00468 0.00575 0.00765
K4 -0.01890 0.00537 -0.00627
K5 -0.02433 0.00618 -0.02826
K6 0.00227 -0.00221 0.00383
K7 0.00024 -0.00018 -0.00092
K8 0.00809 0.00537 0.00790
K9 -0.00232 0.00234 -0.00341
K10 -0.00502 -0.00549 -0.00831
K11 0.01900 -0.00551 0.00581
K12 0.02445 -0.00660 0.02942
Ca1 0.00046 0.00052 -0.00017
Ca2 -0.00105 -0.00060 -0.00027
Se1 0.00604 -0.00742 -0.13108
Se2 0.18080 -0.04065 0.35642
Se3 -0.14381 0.15269 -0.37995
Se4 0.24223 0.08720 0.22592
Se5 -0.00043 0.01186 0.13873
Se6 -0.24252 -0.08931 -0.22268
Se7 0.13939 -0.15906 0.37178
Se8 -0.18198 0.03824 -0.35456
Pb1 0.02269 -0.07140 0.02289
Pb2 -0.02130 0.07161 -0.02385

strain xz +2%
stress -0.0612 0.1755 -0.2188 -0.0745 1.3805 -0.0279
ε∞ 2.976083 2.741633 3.008770 -0.019910 0.010723 0.067738
O1 0.09349 0.03960 0.08557
O2 -0.19010 0.08822 -0.21106
O3 0.29879 0.00735 -0.34311
O4 0.17892 0.01277 0.22395
O5 -0.27866 0.00765 0.32109
O6 0.03156 -0.00258 -0.00975
O7 0.07300 0.05608 0.07947
O8 -0.22448 0.06754 -0.22942
O9 0.21171 0.00797 -0.23792
O10 0.03632 -0.08224 0.06366
O11 -0.29766 -0.00781 0.34227
O12 -0.15323 -0.03262 -0.11156
O13 -0.02914 0.00420 0.01088
O14 -0.17992 -0.00859 -0.22467
O15 0.24190 0.00844 -0.29264
O16 0.19328 -0.08740 0.21313
O17 -0.21223 -0.00963 0.23690
O18 -0.08988 -0.03756 -0.08349
O19 0.15845 0.03245 0.11762
O20 -0.03129 0.08152 -0.05753
O21 0.28051 -0.00487 -0.31939
O22 0.22314 -0.06767 0.22863
O23 -0.23874 -0.00866 0.29043
O24 -0.07251 -0.05775 -0.07952
F1 0.04306 -0.00203 -0.02678
F2 -0.03649 -0.00280 0.03377
F3 0.03680 0.00304 -0.03479
F4 -0.04402 0.00179 0.02714
K1 0.00014 0.00011 0.00009
K2 -0.00299 -0.00510 0.00717
K3 -0.00207 0.00207 -0.01181
K4 0.00220 -0.00150 0.00012
K5 0.00281 0.01610 -0.01556
K6 -0.00186 0.00755 -0.00122
K7 0.00083 0.00040 -0.00028
K8 0.00247 0.00528 -0.00690
K9 0.00110 -0.00815 0.00040
K10 0.00138 -0.00252 0.01218
K11 -0.00242 0.00176 -0.00031
K12 -0.00339 -0.01603 0.01439
Ca1 0.00041 0.00090 -0.00028
Ca2 -0.00188 -0.00025 -0.00033
Se1 0.09295 0.00588 -0.56793
Se2 -0.13876 -0.17038 0.42248
Se3 0.37060 0.12089 -0.27123
Se4 -0.07158 -0.20363 0.42672
Se5 -0.09516 -0.01045 0.56859
Se6 0.07314 0.20398 -0.42380
Se7 -0.38391 -0.12301 0.26017
Se8 0.13076 0.16955 -0.42392
Pb1 0.00985 0.05985 -0.00584
Pb2 -0.00722 -0.05969 0.00421

strain xz -2%
stress -0.0513 -0.2056 0.0802 0.0847 -1.3557 0.0354
ε∞ 2.975764 2.741802 3.009744 -0.023035 -0.015270 0.072082
O1 -0.09859 -0.04194 -0.08442
O2 0.20547 -0.09966 0.22927
O3 -0.26537 -0.00727 0.30691
O4 -0.20477 -0.01043 -0.25958
O5 0.25403 -0.00457 -0.28706
O6 -0.02986 -0.00008 0.00841
O7 -0.07548 -0.05772 -0.07805
O8 0.24412 -0.07799 0.25105
O9 -0.18830 -0.00526 0.20682
O10 -0.03796 0.08386 -0.06457
O11 0.26459 0.00679 -0.30781
O12 0.17317 0.03653 0.12113
O13 0.02799 -0.00170 -0.01023
O14 0.20188 0.00724 0.25829
O15 -0.21376 -0.00880 0.26146
O16 -0.21009 0.09977 -0.23219
O17 0.18975 0.00622 -0.20768
O18 0.09679 0.04136 0.08316
O19 -0.17864 -0.03500 -0.12518
O20 0.03356 -0.07892 0.05690
O21 -0.25329 0.00228 0.28500
O22 -0.24467 0.07769 -0.25125
O23 0.21251 0.00982 -0.26112
O24 0.07622 0.05869 0.07838
F1 -0.04102 0.00091 0.02597
F2 0.03182 0.00448 -0.03066
F3 -0.03068 -0.00464 0.03053
F4 0.04174 -0.00030 -0.02435
K1 -0.00039 -0.00035 -0.00022
K2 0.00398 0.00480 -0.00720
K3 0.00184 -0.00167 0.01195
K4 -0.00165 0.00107 -0.00236
K5 -0.00133 -0.01842 0.01459
K6 0.00084 -0.00634 0.00292
K7 -0.00021 0.00035 -0.00105
K8 -0.00384 -0.00411 0.00695
K9 -0.00039 0.00614 -0.00210
K10 -0.00208 0.00156 -0.01229
K11 0.00159 -0.00036 0.00216
K12 0.00162 0.01891 -0.01358
Ca1 0.00057 0.00084 0.00000
Ca2 -0.00070 0.00023 0.00020
Se1 -0.03473 -0.00843 0.56938
Se2 0.10022 0.18850 -0.40957
Se3 -0.36382 -0.13787 0.23164
Se4 0.03096 0.21501 -0.41829
Se5 0.03889 0.01309 -0.56480
Se6 -0.03147 -0.21583 0.41907
Se7 0.37283 0.13218 -0.21996
Se8 -0.09424 -0.18984 0.41322
Pb1 -0.00877 -0.05821 0.00502
Pb2 0.00914 0.05744 -0.00480

strain xy +2%
stress 0.2968 0.3081 -0.1151 0.1928 -0.0425 1.0104
ε∞ 2.982636 2.747174 3.011779 -0.020273 -0.004676 0.078799
O1 0.27575 0.17111 0.03352
O2 0.12336 -0.09397 0.09947
O3 -0.00373 -0.05892 0.00873
O4 -0.01466 0.02483 0.02672
O5 0.00634 0.03429 -0.00760
O6 -0.15373 -0.24284 0.02390
O7 0.29428 0.28065 0.04609
O8 0.10214 -0.06091 0.07868
O9 -0.01987 -0.04727 0.03986
O10 -0.05888 0.08962 -0.05898
O11 0.00365 0.05889 -0.00950
O12 -0.19860 -0.05513 -0.03343
O13 0.15794 0.24478 -0.02215
O14 0.01673 -0.02480 -0.02459
O15 -0.00412 -0.04365 0.01015
O16 -0.12525 0.09334 -0.09962
O17 0.02069 0.04812 -0.04184
O18 -0.27638 -0.17294 -0.03186
O19 0.19176 0.05271 0.03416
O20 0.05913 -0.08601 0.05531
O21 -0.00630 -0.03370 0.00969
O22 -0.10285 0.06032 -0.07894
O23 0.00571 0.04377 -0.01165
O24 -0.29144 -0.28143 -0.04703
F1 0.00358 -0.01316 -0.00192
F2 -0.00316 0.00356 0.00279
F3 0.00358 -0.00391 -0.00321
F4 -0.00380 0.01340 0.00266
K1 -0.00006 -0.00040 0.00008
K2 0.00449 0.01290 0.01204
K3 -0.00378 0.00179 -0.00029
K4 0.00204 0.00449 0.01435
K5 0.03440 0.02410 0.02323
K6 -0.01090 0.00163 -0.00784
K7 -0.00012 -0.00011 -0.00064
K8 -0.00399 -0.01236 -0.01216
K9 0.01077 -0.00182 0.00762
K10 0.00346 -0.00091 0.00015
K11 -0.00273 -0.00365 -0.01465
K12 -0.03385 -0.02243 -0.02362
Ca1 0.00034 0.00141 -0.00018
Ca2 -0.00171 0.00080 -0.00039
Se1 0.23129 0.15372 0.00783
Se2 -0.46112 -0.08013 -0.19659
Se3 0.33311 -0.05998 0.14836
Se4 -0.41269 -0.13694 -0.24184
Se5 -0.23732 -0.15662 -0.01045
Se6 0.41073 0.13444 0.24382
Se7 -0.32633 0.05857 -0.14662
Se8 0.46151 0.08146 0.19818
Pb1 -0.04091 -0.05422 -0.02028
Pb2 0.04149 0.05358 0.02044

strain xy -2%
stress -0.3376 -0.3769 0.0787 -0.1971 0.0207 -1.0391
ε∞ 2.968985 2.736699 3.006776 -0.022554 -0.000018 0.061058
O1 -0.30346 -0.19501 -0.03893
O2 -0.11954 0.09171 -0.09345
O3 0.00502 0.06163 -0.00972
O4 0.01185 -0.02828 -0.03104
O5 -0.00360 -0.03315 0.00542
O6 0.16358 0.26270 -0.02682
O7 -0.31649 -0.31074 -0.05323
O8 -0.10045 0.06280 -0.07418
O9 0.02441 0.04826 -0.04203
O10 0.05897 -0.08585 0.05762
O11 -0.00457 -0.06253 0.00881
O12 0.21293 0.05797 0.04298
O13 -0.16776 -0.26539 0.02424
O14 -0.01771 0.02977 0.02707
O15 0.00661 0.04395 -0.00824
O16 0.12030 -0.09046 0.09300
O17 -0.02431 -0.04968 0.04203
O18 0.30618 0.19870 0.03814
O19 -0.20423 -0.05334 -0.04062
O20 -0.05836 0.08615 -0.05519
O21 0.00591 0.03278 -0.00777
O22 0.09931 -0.06260 0.07347
O23 -0.00653 -0.04319 0.00802
O24 0.31467 0.31069 0.05436
F1 -0.00440 0.01267 0.00597
F2 0.00218 -0.00260 -0.00394
F3 -0.00121 0.00300 0.00320
F4 0.00437 -0.01253 -0.00477
K1 -0.00015 0.00013 -0.00019
K2 -0.00516 -0.01396 -0.01174
K3 0.00398 -0.00302 0.00081
K4 -0.00318 -0.00380 -0.01488
K5 -0.03632 -0.02626 -0.02556
K6 0.01070 0.00054 0.00786
K7 0.00088 0.00092 -0.00078
K8 0.00428 0.01427 0.01185
K9 -0.01092 -0.00111 -0.00763
K10 -0.00460 0.00161 -0.00053
K11 0.00352 0.00391 0.01479
K12 0.03536 0.02517 0.02578
Ca1 0.00061 0.00020 -0.00009
Ca2 -0.00096 -0.00062 0.00006
Se1 -0.23842 -0.17505 -0.00302
Se2 0.48471 0.11416 0.19412
Se3 -0.35092 0.04799 -0.14961
Se4 0.43070 0.16933 0.24624
Se5 0.24675 0.17832 0.01071
Se6 -0.42746 -0.16726 -0.24443
Se7 0.33771 -0.05493 0.14729
Se8 -0.48736 -0.11794 -0.19384
Pb1 0.04207 0.05329 0.01968
Pb2 -0.03950 -0.05324 -0.02129
```

For the strain xx, ε∞ xx has the slope (2.978202 − 2.973057)/0.02 = 0.2573. The slope of the inverse is −ε∞⁻¹ (slope) ε∞⁻¹. Here and for the indices, ε∞ is the unstrained one of the permittivity's run, from a mesh of 3×3×2, whose xx, yy, zz, yz, xz and xy are 2.9799, 2.7445, 3.0117, -0.0208, -0.0020, 0.0703. With the light's pairs xx, yy, zz, yz, xz and xy as rows and the strains as columns, and averaged over the symmetry, p with the atoms held is:

```
-0.028   0.120   0.054  -0.001  -0.002  -0.036
 0.120   0.071   0.118   0.020   0.000  -0.032
 0.064   0.126  -0.069   0.024   0.002  -0.014
 0.006   0.014   0.015  -0.046  -0.008  -0.008
-0.010  -0.012   0.002  -0.006  -0.072   0.013
-0.023  -0.031  -0.009  -0.006   0.013  -0.052
```

The strain's forces shift the atoms by the inverse of the force constants times those forces, and the Raman tensors turn the shifts into a further change of ε∞, 4π/V times their product. That adds:

```
 0.229   0.105   0.112   0.067  -0.020   0.076
 0.100   0.120   0.082  -0.005   0.024   0.035
 0.116   0.083   0.240  -0.029  -0.027  -0.012
 0.020   0.017   0.002   0.003   0.012  -0.007
-0.024   0.009  -0.034  -0.008   0.071  -0.010
 0.031   0.023   0.000  -0.029  -0.003   0.009
```

So the whole tensor is:

```
 0.201   0.225   0.167   0.067  -0.021   0.040
 0.220   0.191   0.200   0.015   0.023   0.003
 0.179   0.209   0.171  -0.005  -0.024  -0.026
 0.026   0.031   0.016  -0.044   0.004  -0.014
-0.035  -0.003  -0.032  -0.014  -0.001   0.003
 0.008  -0.008  -0.009  -0.035   0.009  -0.044
```

The strain yy was repeated from a mesh of 4×4×2, which returned these values of ε∞ for its two senses:

```
2.967028 2.736900 2.997806 -0.022152 -0.001059 0.072425
2.988101 2.747449 3.020564 -0.020088 -0.003129 0.068222
```

Its largest entry is p₁₂ = 0.225. The tests of the frequencies move the ions' part by up to 0.0677, and the Raman tensors' error by up to 0.0701. That repeat moves its column by up to 0.0003. In quadrature, and rounded up, that is ±0.098. The cutoff and the size of the strains weren't tested.

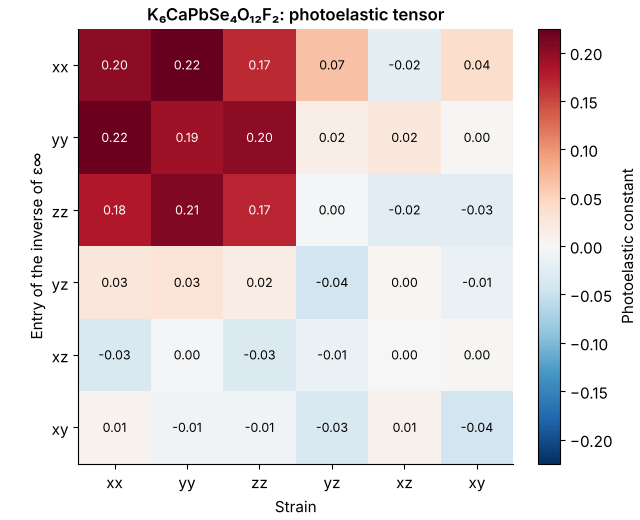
The photoelastic constants of polymorph F1 of K6CaPbSe4O12F2, with the atoms free: the change of each entry of the inverse of ε∞ for each strain.

The same stresses and forces give the elastic constants in GPa, with the atoms free:

```
69.2  25.0  26.0   0.9  -2.1   2.5
25.0  54.1  25.7  -1.5   2.4   3.4
26.0  25.7  74.6   1.2  -1.2   1.9
 0.9  -1.5   1.2  10.5   0.7  -7.2
-2.1   2.4  -1.2   0.7  21.4  -0.9
 2.5   3.4   1.9  -7.2  -0.9  13.3
```

Their inverse gives the strains for a pressure of 1 GPa as -0.7924, -1.1989, -0.6814, 0.5444, 0.0394, 0.8480%. Through p, ε∞ then changes by 0.04219, 0.03987 and 0.04834 along x, y and z, and over 2n that is 0.01222, 0.01203 and 0.01393 in the index for each GPa.

Sound bends light in proportion to n⁶p²/ρv³. The density ρ is 3873 kg/m³, and the speed v of a compression along each axis, taken as √(C/ρ) with that axis's own constant, is 4227, 3736 and 4388 m/s. With the light's polarisation as rows and the sound's direction as columns, the figures in 10⁻¹⁵ s³/kg are:

```
3.64  6.62  2.25
3.43  3.73  2.54
3.00  5.91  2.43
```

That leaves out the coupling to shear waves along an axis of low symmetry.

The error bars are numerical, and rounded up. They leave out the functional's own error, which is usually the larger, and all effects of temperature.

```
Our DFT code, r²SCAN+rVV10, the stress and forces of a strained cell: 52 atoms (P1 at rest), 4×4×2 k-points, 500 eV, 20 s (median of 12 runs) on one NVIDIA GB200 GPU
Our DFT code, r²SCAN, ε∞ of a strained cell: 52 atoms (P1 at rest), 3×3×2 k-points, 500 eV, 78 s (median of 12 runs) on one NVIDIA GB200 GPU
Our DFT code, r²SCAN, ε∞ of a strained cell, from a finer mesh: 52 atoms (P1 at rest), 4×4×2 k-points, 500 eV, 138 s (median of 2 runs) on one NVIDIA GB200 GPU
```
